# Absorption with the atoms in motion: Ga2Sb5F21, polymorph S2

The nominal charges in Ga2Sb5F21 are Ga +3, Sb +3 and F -1.

## Absorption with the atoms in motion, of Ga2Sb5F21 in polymorph S2

Structure: S2 (P1), 28 atoms

Displacing a supercell's atoms lets light drive transitions that the static crystal forbids, by momentum or by symmetry, and it shifts and smears the allowed ones. So the independent-particle spectrum of the main supercell of 84 atoms, from the calculation of the gap against temperature, is compared at rest and as displaced for 300 K. Each is VASP's, in r²SCAN+rVV10 at the held density, on a 3×3×2 mesh of 9 distinct wave vectors, with Gaussians of 0.1 eV. It is used up to 9.12 eV, within which the empty bands cover every transition. The density comes from one wave vector and the mesh need not have the crystal's symmetry, so directions that should be alike can differ a little.

### At rest

The least gap on the mesh is 5.1232 eV. VASP printed these diagonal components:

```
  frequency dependent IMAGINARY DIELECTRIC FUNCTION (independent particle, no local field effects) density-density
     E(ev)      X         Y         Z
    4.000000    0.000000    0.000000    0.000000
    4.100000    0.000000    0.000000    0.000000
    4.200000    0.000000    0.000000    0.000000
    4.300000    0.000000    0.000000    0.000000
    4.400000    0.000000    0.000000    0.000000
    4.500000    0.000000    0.000000    0.000000
    4.600000    0.000000    0.000000    0.000000
    4.700000    0.000000    0.000000    0.000000
    4.800000    0.000000    0.000000    0.000000
    4.900000    0.000001    0.000005    0.000001
    5.000000    0.000248    0.001026    0.000135
    5.100000    0.008480    0.037809    0.005299
    5.200000    0.058529    0.287548    0.052786
    5.300000    0.134787    0.653947    0.202323
    5.400000    0.321300    1.031892    0.451544
    5.500000    0.943585    1.733376    0.689397
    5.600000    1.788361    2.747835    1.229425
    5.700000    1.988939    2.898555    2.162167
    5.800000    1.964010    2.927944    3.098203
    5.900000    1.962874    3.222752    4.223628
    6.000000    1.882560    3.271739    4.142115
    6.100000    2.021061    3.835912    4.331020
    6.200000    2.498178    4.230591    4.874505
    6.300000    2.622736    3.817761    5.071492
    6.400000    2.618478    3.219535    4.428723
    6.500000    2.162236    3.052162    3.692257
    6.600000    1.716816    2.780385    3.258799
    6.700000    1.753424    2.462242    2.951491
    6.800000    1.813354    2.513568    3.089207
    6.900000    1.831034    2.639492    2.793270
    7.000000    1.886445    2.893885    2.608448
    7.100000    1.824661    2.883432    2.293256
    7.200000    2.221002    2.935054    2.270112
    7.300000    2.672548    3.116655    2.496571
    7.400000    2.725153    3.138680    2.889495
    7.500000    2.886559    2.871205    2.972141
    7.600000    2.801659    2.448654    2.735174
    7.700000    2.656703    2.432370    2.532312
    7.800000    2.918160    2.485601    2.629759
    7.900000    3.033890    2.347246    2.768739
    8.000000    2.821067    2.392301    2.613963
    8.100000    2.743999    2.545002    2.677836
    8.200000    2.776943    2.647189    2.767425
    8.300000    2.835238    2.683601    2.684947
    8.400000    2.799409    2.539937    2.591370
    8.500000    2.754413    2.573718    2.495276
    8.600000    2.671533    2.583660    2.262671
    8.700000    2.609167    2.551772    2.271321
    8.800000    2.601899    2.517746    2.352786
    8.900000    2.607036    2.454074    2.313534
    9.000000    2.632967    2.396684    2.247552
    9.100000    2.569209    2.260696    2.195133
```

### At 300 K, pattern 1, forward

The least gap on the mesh is 4.7803 eV. VASP printed these diagonal components:

```
  frequency dependent IMAGINARY DIELECTRIC FUNCTION (independent particle, no local field effects) density-density
     E(ev)      X         Y         Z
    4.000000    0.000000    0.000000    0.000000
    4.100000    0.000000    0.000000    0.000000
    4.200000    0.000000    0.000000    0.000000
    4.300000    0.000000    0.000000    0.000000
    4.400000    0.000000    0.000000    0.000000
    4.500000    0.000002    0.000005    0.000003
    4.600000    0.000272    0.001038    0.000442
    4.700000    0.006709    0.030827    0.011561
    4.800000    0.031045    0.147729    0.062049
    4.900000    0.066111    0.199452    0.152490
    5.000000    0.182392    0.427708    0.279379
    5.100000    0.363489    0.902692    0.388033
    5.200000    0.590488    1.386299    0.699339
    5.300000    0.811459    1.997642    1.172421
    5.400000    1.096137    2.572472    1.509483
    5.500000    1.503757    2.805019    2.095845
    5.600000    1.854338    2.753494    2.747682
    5.700000    2.023491    2.839421    3.318377
    5.800000    2.048344    2.935999    3.540298
    5.900000    2.121798    3.203589    3.297489
    6.000000    2.331648    3.595270    3.911383
    6.100000    2.337412    3.653466    4.357922
    6.200000    2.288743    3.392643    4.195464
    6.300000    2.198919    3.044063    3.692925
    6.400000    2.101011    2.938018    3.129273
    6.500000    2.172964    2.727375    2.809380
    6.600000    2.397357    2.471750    2.931241
    6.700000    2.468390    2.473719    3.057656
    6.800000    2.308968    2.562776    2.974240
    6.900000    2.263316    2.639351    2.803299
    7.000000    2.607710    2.634428    2.695389
    7.100000    2.938522    3.090354    2.822486
    7.200000    3.097930    3.204830    2.787485
    7.300000    3.126296    2.755022    2.626506
    7.400000    2.973516    2.558916    2.601383
    7.500000    2.811052    2.610282    2.657445
    7.600000    2.627266    2.641985    2.745101
    7.700000    2.548379    2.669689    2.830037
    7.800000    2.555840    2.544496    2.826515
    7.900000    2.601095    2.467599    2.774499
    8.000000    2.679974    2.519421    2.631984
    8.100000    2.589505    2.574636    2.597363
    8.200000    2.458914    2.578317    2.638231
    8.300000    2.443292    2.654066    2.683369
    8.400000    2.458020    2.638547    2.742966
    8.500000    2.435608    2.613828    2.757191
    8.600000    2.414856    2.561578    2.641624
    8.700000    2.430742    2.469213    2.554356
    8.800000    2.421551    2.428140    2.465814
    8.900000    2.353800    2.376771    2.379480
    9.000000    2.192064    2.263010    2.352690
    9.100000    2.096268    2.145133    2.237101
```

### At 300 K, pattern 1, reversed

The least gap on the mesh is 4.4134 eV. VASP printed these diagonal components:

```
  frequency dependent IMAGINARY DIELECTRIC FUNCTION (independent particle, no local field effects) density-density
     E(ev)      X         Y         Z
    4.000000    0.000000    0.000000    0.000000
    4.100000    0.000000    0.000000    0.000000
    4.200000    0.000034    0.000003    0.000037
    4.300000    0.001264    0.000161    0.001338
    4.400000    0.009442    0.001964    0.008883
    4.500000    0.024198    0.010146    0.016248
    4.600000    0.041732    0.054303    0.020133
    4.700000    0.063277    0.195068    0.050622
    4.800000    0.099081    0.296207    0.092440
    4.900000    0.143108    0.278866    0.241400
    5.000000    0.245917    0.410565    0.538924
    5.100000    0.415490    0.487521    0.825656
    5.200000    0.693722    0.708840    0.904368
    5.300000    1.016541    1.015649    0.927984
    5.400000    1.248735    1.429079    1.202200
    5.500000    1.435256    1.926423    1.498428
    5.600000    1.460342    2.532289    2.032745
    5.700000    1.481544    3.389137    2.723755
    5.800000    1.550582    3.566956    3.333060
    5.900000    1.853901    3.354547    3.991258
    6.000000    2.071363    3.064576    4.054417
    6.100000    2.138082    2.692789    3.838677
    6.200000    2.412008    2.560430    3.911948
    6.300000    2.524026    2.516121    3.936794
    6.400000    2.257652    2.620073    3.436926
    6.500000    2.109168    2.868736    3.071188
    6.600000    2.061704    3.095822    3.020117
    6.700000    2.097874    3.295837    2.797611
    6.800000    2.245078    3.209831    2.747175
    6.900000    2.305336    3.028062    2.750860
    7.000000    2.346542    2.951475    2.880565
    7.100000    2.374300    2.972085    3.190630
    7.200000    2.401682    2.991601    3.134354
    7.300000    2.382143    2.985983    3.100009
    7.400000    2.359975    3.019888    2.988212
    7.500000    2.383255    3.198330    2.815102
    7.600000    2.406409    3.251034    2.646703
    7.700000    2.468403    2.974875    2.595091
    7.800000    2.528827    2.760399    2.638161
    7.900000    2.542506    2.733759    2.860029
    8.000000    2.638120    2.745876    2.908602
    8.100000    2.729492    2.685237    2.785996
    8.200000    2.827880    2.762779    2.612078
    8.300000    2.901598    2.820011    2.382259
    8.400000    2.878510    2.792474    2.332470
    8.500000    2.743357    2.608397    2.204025
    8.600000    2.653648    2.453507    2.120320
    8.700000    2.833922    2.316898    2.154045
    8.800000    2.856097    2.228986    2.212402
    8.900000    2.665115    2.147052    2.228493
    9.000000    2.576098    2.112361    2.173215
    9.100000    2.556652    2.143984    2.101851
```

### At 300 K, pattern 2, forward

The least gap on the mesh is 4.5692 eV. VASP printed these diagonal components:

```
  frequency dependent IMAGINARY DIELECTRIC FUNCTION (independent particle, no local field effects) density-density
     E(ev)      X         Y         Z
    4.000000    0.000000    0.000000    0.000000
    4.100000    0.000000    0.000000    0.000000
    4.200000    0.000000    0.000000    0.000000
    4.300000    0.000002    0.000009    0.000002
    4.400000    0.000245    0.001038    0.000240
    4.500000    0.004209    0.019082    0.004615
    4.600000    0.014089    0.063939    0.018651
    4.700000    0.017353    0.072422    0.029714
    4.800000    0.024693    0.095518    0.034447
    4.900000    0.086768    0.287737    0.107927
    5.000000    0.206405    0.563334    0.266542
    5.100000    0.346929    0.916967    0.538035
    5.200000    0.698670    1.510169    0.931173
    5.300000    1.148444    1.970958    1.153134
    5.400000    1.256498    1.904219    1.453774
    5.500000    1.441446    2.227850    2.060757
    5.600000    1.863232    2.791106    2.727508
    5.700000    2.053162    2.887127    2.891150
    5.800000    2.089315    2.838131    2.889174
    5.900000    2.009009    3.097524    2.678032
    6.000000    1.990300    3.381244    2.875870
    6.100000    1.941429    3.699517    3.287392
    6.200000    2.066945    3.690224    3.620609
    6.300000    2.188730    3.498285    3.899708
    6.400000    2.170193    3.233509    3.766811
    6.500000    2.075703    3.139704    3.761735
    6.600000    2.053319    3.233888    3.623962
    6.700000    2.076159    3.227535    3.492744
    6.800000    2.205562    3.042675    3.427995
    6.900000    2.344157    2.936750    3.211730
    7.000000    2.564127    2.961902    2.924679
    7.100000    2.744679    3.003685    2.820827
    7.200000    2.719159    3.070536    2.595891
    7.300000    2.744513    3.031939    2.570177
    7.400000    2.874275    2.836232    2.580099
    7.500000    2.951583    2.608031    2.617994
    7.600000    2.870465    2.378544    2.777538
    7.700000    2.851095    2.343176    3.056277
    7.800000    2.687300    2.408135    3.260264
    7.900000    2.671257    2.397436    3.130896
    8.000000    2.667710    2.433337    2.942379
    8.100000    2.683982    2.414924    2.971851
    8.200000    2.868300    2.389481    2.983785
    8.300000    2.901820    2.411528    2.955776
    8.400000    2.851873    2.515788    2.953981
    8.500000    2.977662    2.589121    2.793526
    8.600000    2.894821    2.463028    2.554351
    8.700000    2.794036    2.488067    2.572276
    8.800000    2.912254    2.433544    2.615621
    8.900000    2.828356    2.350173    2.601587
    9.000000    2.656365    2.231402    2.518711
    9.100000    2.576779    2.159866    2.382632
```

### At 300 K, pattern 2, reversed

The least gap on the mesh is 4.5537 eV. VASP printed these diagonal components:

```
  frequency dependent IMAGINARY DIELECTRIC FUNCTION (independent particle, no local field effects) density-density
     E(ev)      X         Y         Z
    4.000000    0.000000    0.000000    0.000000
    4.100000    0.000000    0.000000    0.000000
    4.200000    0.000000    0.000000    0.000000
    4.300000    0.000012    0.000007    0.000001
    4.400000    0.001007    0.000661    0.000089
    4.500000    0.013830    0.010388    0.001219
    4.600000    0.034024    0.034115    0.003876
    4.700000    0.036405    0.077456    0.019785
    4.800000    0.073182    0.176045    0.063826
    4.900000    0.130292    0.242298    0.124179
    5.000000    0.218305    0.508743    0.352803
    5.100000    0.271986    0.762814    0.556614
    5.200000    0.466979    1.034459    0.647166
    5.300000    0.784169    1.302300    0.847123
    5.400000    1.124337    1.471213    1.145931
    5.500000    1.407406    1.828610    1.651729
    5.600000    1.542118    2.216628    2.432533
    5.700000    1.916796    2.680845    3.238622
    5.800000    2.197764    2.659176    3.718694
    5.900000    2.442067    2.669162    4.108675
    6.000000    2.481716    2.766800    4.102823
    6.100000    2.292710    2.898676    4.262828
    6.200000    2.263971    2.969799    4.234241
    6.300000    2.310245    2.992774    4.016824
    6.400000    2.365929    2.968994    3.987580
    6.500000    2.413528    2.959324    3.464843
    6.600000    2.236866    3.023804    2.748735
    6.700000    2.133762    3.161860    2.468680
    6.800000    2.072429    3.075686    2.447149
    6.900000    1.984069    3.062496    2.272466
    7.000000    2.076697    3.113841    2.249709
    7.100000    2.173486    2.872712    2.315907
    7.200000    2.374219    2.846873    2.414137
    7.300000    2.365986    2.939926    2.546365
    7.400000    2.376123    2.828562    2.573171
    7.500000    2.633899    2.841272    2.553724
    7.600000    2.720356    2.935073    2.565485
    7.700000    2.425269    2.842701    2.562237
    7.800000    2.332843    2.649342    2.529390
    7.900000    2.477237    2.620294    2.580731
    8.000000    2.683815    2.707375    2.704206
    8.100000    2.809575    2.704600    2.799384
    8.200000    2.759848    2.694039    2.694877
    8.300000    2.670620    2.781658    2.573143
    8.400000    2.662003    2.696269    2.524565
    8.500000    2.740759    2.590164    2.353107
    8.600000    2.696980    2.641630    2.212710
    8.700000    2.575000    2.611831    2.186150
    8.800000    2.463124    2.505760    2.094400
    8.900000    2.388583    2.421293    1.975048
    9.000000    2.370210    2.373045    1.988413
    9.100000    2.424812    2.325186    1.961415
```

### The onset and the weight

VASP's data file has the same curves more finely. Averaged over the three directions, over steps of 0.02 eV, and over each pair of arrangements, they are:

```
E (eV), at rest, pattern 1, pattern 2
4.24 0.0000 0.0001 0.0000
4.26 0.0000 0.0001 0.0000
4.28 0.0000 0.0003 0.0000
4.30 0.0000 0.0005 0.0000
4.32 0.0000 0.0008 0.0000
4.34 0.0000 0.0012 0.0000
4.36 0.0000 0.0018 0.0001
4.38 0.0000 0.0025 0.0003
4.40 0.0000 0.0034 0.0006
4.42 0.0000 0.0043 0.0011
4.44 0.0000 0.0053 0.0021
4.46 0.0000 0.0063 0.0036
4.48 0.0000 0.0073 0.0059
4.50 0.0000 0.0084 0.0089
4.52 0.0000 0.0097 0.0126
4.54 0.0000 0.0112 0.0168
4.56 0.0000 0.0132 0.0210
4.58 0.0000 0.0160 0.0248
4.60 0.0000 0.0197 0.0281
4.62 0.0000 0.0248 0.0307
4.64 0.0000 0.0312 0.0330
4.66 0.0000 0.0391 0.0353
4.68 0.0000 0.0487 0.0383
4.70 0.0000 0.0598 0.0423
4.72 0.0000 0.0721 0.0474
4.74 0.0000 0.0852 0.0537
4.76 0.0000 0.0982 0.0610
4.78 0.0000 0.1105 0.0691
4.80 0.0000 0.1213 0.0780
4.82 0.0000 0.1308 0.0883
4.84 0.0000 0.1398 0.1009
4.86 0.0000 0.1499 0.1170
4.88 0.0000 0.1629 0.1376
4.90 0.0000 0.1806 0.1635
4.92 0.0000 0.2041 0.1948
4.94 0.0000 0.2336 0.2307
4.96 0.0000 0.2683 0.2698
4.98 0.0002 0.3068 0.3109
5.00 0.0005 0.3475 0.3527
5.02 0.0012 0.3894 0.3945
5.04 0.0025 0.4317 0.4361
5.06 0.0051 0.4745 0.4778
5.08 0.0097 0.5183 0.5206
5.10 0.0175 0.5640 0.5658
5.12 0.0293 0.6119 0.6153
5.14 0.0465 0.6625 0.6711
5.16 0.0696 0.7159 0.7344
5.18 0.0988 0.7719 0.8053
5.20 0.1332 0.8307 0.8816
5.22 0.1714 0.8919 0.9593
5.24 0.2114 0.9554 1.0336
5.26 0.2516 1.0210 1.0999
5.28 0.2911 1.0883 1.1556
5.30 0.3304 1.1570 1.2005
5.32 0.3714 1.2266 1.2373
5.34 0.4167 1.2967 1.2703
5.36 0.4691 1.3671 1.3047
5.38 0.5306 1.4379 1.3447
5.40 0.6022 1.5098 1.3933
5.42 0.6840 1.5829 1.4515
5.44 0.7758 1.6574 1.5191
5.46 0.8785 1.7321 1.5953
5.48 0.9936 1.8058 1.6793
5.50 1.1231 1.8773 1.7700
5.52 1.2684 1.9463 1.8662
5.54 1.4280 2.0140 1.9661
5.56 1.5964 2.0825 2.0673
5.58 1.7643 2.1542 2.1667
5.60 1.9205 2.2304 2.2618
5.62 2.0548 2.3112 2.3501
5.64 2.1618 2.3948 2.4301
5.66 2.2420 2.4781 2.5007
5.68 2.3015 2.5573 2.5611
5.70 2.3498 2.6286 2.6106
5.72 2.3962 2.6894 2.6494
5.74 2.4477 2.7383 2.6785
5.76 2.5086 2.7762 2.7000
5.78 2.5806 2.8054 2.7168
5.80 2.6641 2.8291 2.7321
5.82 2.7585 2.8509 2.7487
5.84 2.8609 2.8738 2.7678
5.86 2.9649 2.9005 2.7893
5.88 3.0602 2.9327 2.8119
5.90 3.1344 2.9708 2.8340
5.92 3.1772 3.0139 2.8543
5.94 3.1854 3.0596 2.8730
5.96 3.1649 3.1038 2.8913
5.98 3.1304 3.1421 2.9109
6.00 3.1002 3.1707 2.9333
6.02 3.0919 3.1877 2.9587
6.04 3.1173 3.1932 2.9861
6.06 3.1804 3.1896 3.0137
6.08 3.2770 3.1807 3.0400
6.10 3.3965 3.1698 3.0636
6.12 3.5239 3.1596 3.0841
6.14 3.6437 3.1510 3.1016
6.16 3.7438 3.1436 3.1167
6.18 3.8180 3.1361 3.1297
6.20 3.8664 3.1266 3.1408
6.22 3.8934 3.1131 3.1500
6.24 3.9035 3.0933 3.1565
6.26 3.8983 3.0657 3.1593
6.28 3.8767 3.0293 3.1575
6.30 3.8361 2.9851 3.1508
6.32 3.7758 2.9357 3.1399
6.34 3.6986 2.8845 3.1262
6.36 3.6101 2.8347 3.1113
6.38 3.5165 2.7887 3.0966
6.40 3.4224 2.7475 3.0821
6.42 3.3298 2.7115 3.0670
6.44 3.2389 2.6809 3.0494
6.46 3.1487 2.6561 3.0275
6.48 3.0586 2.6379 3.0005
6.50 2.9690 2.6269 2.9690
6.52 2.8809 2.6234 2.9348
6.54 2.7965 2.6268 2.9008
6.56 2.7182 2.6358 2.8695
6.58 2.6477 2.6486 2.8426
6.60 2.5858 2.6629 2.8204
6.62 2.5318 2.6766 2.8024
6.64 2.4844 2.6876 2.7879
6.66 2.4432 2.6950 2.7762
6.68 2.4104 2.6984 2.7672
6.70 2.3901 2.6984 2.7602
6.72 2.3858 2.6957 2.7545
6.74 2.3981 2.6915 2.7484
6.76 2.4224 2.6863 2.7401
6.78 2.4501 2.6807 2.7279
6.80 2.4712 2.6746 2.7117
6.82 2.4786 2.6678 2.6924
6.84 2.4713 2.6599 2.6725
6.86 2.4538 2.6508 2.6551
6.88 2.4345 2.6409 2.6424
6.90 2.4220 2.6319 2.6356
6.92 2.4212 2.6262 2.6342
6.94 2.4313 2.6268 2.6365
6.96 2.4469 2.6363 2.6405
6.98 2.4596 2.6562 2.6447
7.00 2.4620 2.6866 2.6485
7.02 2.4498 2.7254 2.6516
7.04 2.4240 2.7698 2.6541
7.06 2.3904 2.8158 2.6556
7.08 2.3576 2.8596 2.6559
7.10 2.3349 2.8975 2.6552
7.12 2.3287 2.9267 2.6543
7.14 2.3423 2.9451 2.6544
7.16 2.3743 2.9521 2.6568
7.18 2.4205 2.9484 2.6622
7.20 2.4756 2.9359 2.6702
7.22 2.5350 2.9174 2.6797
7.24 2.5953 2.8959 2.6887
7.26 2.6543 2.8733 2.6957
7.28 2.7103 2.8510 2.6995
7.30 2.7615 2.8294 2.6996
7.32 2.8060 2.8087 2.6966
7.34 2.8427 2.7894 2.6916
7.36 2.8725 2.7726 2.6860
7.38 2.8969 2.7594 2.6811
7.40 2.9176 2.7506 2.6783
7.42 2.9345 2.7460 2.6782
7.44 2.9455 2.7447 2.6811
7.46 2.9470 2.7452 2.6866
7.48 2.9354 2.7460 2.6937
7.50 2.9091 2.7458 2.7010
7.52 2.8692 2.7440 2.7073
7.54 2.8196 2.7403 2.7115
7.56 2.7653 2.7347 2.7130
7.58 2.7116 2.7277 2.7116
7.60 2.6623 2.7197 2.7078
7.62 2.6197 2.7115 2.7023
7.64 2.5851 2.7034 2.6962
7.66 2.5596 2.6958 2.6903
7.68 2.5445 2.6885 2.6851
7.70 2.5413 2.6811 2.6801
7.72 2.5508 2.6732 2.6748
7.74 2.5727 2.6647 2.6686
7.76 2.6044 2.6561 2.6611
7.78 2.6412 2.6483 2.6527
7.80 2.6775 2.6426 2.6446
7.82 2.7076 2.6401 2.6383
7.84 2.7276 2.6414 2.6349
7.86 2.7354 2.6464 2.6352
7.88 2.7311 2.6541 2.6393
7.90 2.7161 2.6633 2.6464
7.92 2.6935 2.6724 2.6553
7.94 2.6672 2.6802 2.6646
7.96 2.6417 2.6857 2.6735
7.98 2.6215 2.6880 2.6818
8.00 2.6097 2.6872 2.6898
8.02 2.6076 2.6835 2.6980
8.04 2.6138 2.6778 2.7066
8.06 2.6258 2.6715 2.7154
8.08 2.6404 2.6654 2.7237
8.10 2.6556 2.6604 2.7306
8.12 2.6705 2.6567 2.7351
8.14 2.6853 2.6537 2.7371
8.16 2.7004 2.6512 2.7367
8.18 2.7157 2.6488 2.7347
8.20 2.7304 2.6464 2.7317
8.22 2.7426 2.6444 2.7285
8.24 2.7504 2.6433 2.7253
8.26 2.7521 2.6435 2.7222
8.28 2.7467 2.6450 2.7191
8.30 2.7342 2.6475 2.7157
8.32 2.7162 2.6502 2.7121
8.34 2.6952 2.6520 2.7085
8.36 2.6744 2.6515 2.7052
8.38 2.6567 2.6478 2.7026
8.40 2.6439 2.6403 2.7008
8.42 2.6361 2.6290 2.6994
8.44 2.6315 2.6146 2.6975
8.46 2.6272 2.5978 2.6935
8.48 2.6198 2.5795 2.6859
8.50 2.6074 2.5604 2.6738
8.52 2.5896 2.5409 2.6571
8.54 2.5679 2.5218 2.6370
8.56 2.5451 2.5037 2.6156
8.58 2.5239 2.4876 2.5952
8.60 2.5062 2.4745 2.5775
8.62 2.4930 2.4651 2.5636
8.64 2.4839 2.4597 2.5536
8.66 2.4786 2.4578 2.5468
8.68 2.4767 2.4583 2.5419
8.70 2.4776 2.4598 2.5379
8.72 2.4807 2.4606 2.5338
8.74 2.4850 2.4592 2.5288
8.76 2.4890 2.4546 2.5225
8.78 2.4912 2.4466 2.5143
8.80 2.4906 2.4353 2.5040
8.82 2.4868 2.4216 2.4913
8.84 2.4806 2.4063 2.4767
8.86 2.4729 2.3904 2.4607
8.88 2.4651 2.3743 2.4441
8.90 2.4583 2.3585 2.4276
8.92 2.4525 2.3426 2.4115
8.94 2.4473 2.3267 2.3962
8.96 2.4416 2.3105 2.3817
8.98 2.4347 2.2942 2.3684
9.00 2.4256 2.2783 2.3565
9.02 2.4139 2.2634 2.3459
9.04 2.3994 2.2500 2.3364
9.06 2.3822 2.2378 2.3271
9.08 2.3626 2.2259 2.3170
9.10 2.3417 2.2134 2.3049
```

Each is summed from zero, a row standing for 0.01 eV on either side, and the table gives the photon energy by which the area reaches each value. Areas are used since the mesh leaves spikes in the curve itself.

| Area under ε₂ from zero (eV) | Reached at rest by (eV) | At 300 K, pattern 1 (eV) | At 300 K, pattern 2 (eV) | Shift (meV) |
| --- | --- | --- | --- | --- |
| 0.01 | 5.220 | 4.755 | 4.779 | −453 ± 12 |
| 0.03 | 5.300 | 4.903 | 4.937 | −380 ± 17 |
| 0.1 | 5.437 | 5.099 | 5.111 | −332 ± 6 |
| 0.3 | 5.594 | 5.326 | 5.324 | −269 ± 1 |
| 1 | 5.878 | 5.692 | 5.699 | −183 ± 3 |
| 3 | 6.454 | 6.358 | 6.375 | −87 ± 9 |

The area in each window, in eV, shows how the motion changes the absorption there.

| Window (eV) | At rest | At 300 K |
| --- | --- | --- |
| 4.0 to 4.5 | 0.0000 | 0.0006 ± 0.0002 |
| 4.5 to 5.0 | 0.0000 | 0.0510 ± 0.0033 |
| 5.0 to 5.5 | 0.1591 | 0.5122 ± 0.0040 |
| 5.5 to 6.0 | 1.2247 | 1.3010 ± 0.0192 |
| 6.0 to 6.5 | 1.7580 | 1.5176 ± 0.0236 |
| 6.5 to 7.0 | 1.2550 | 1.3514 ± 0.0207 |
| 7.0 to 7.5 | 1.3188 | 1.3760 ± 0.0384 |
| 7.5 to 8.0 | 1.3345 | 1.3399 ± 0.0025 |
| 8.0 to 8.5 | 1.3376 | 1.3397 ± 0.0172 |
| 8.5 to 9.0 | 1.2447 | 1.2353 ± 0.0207 |

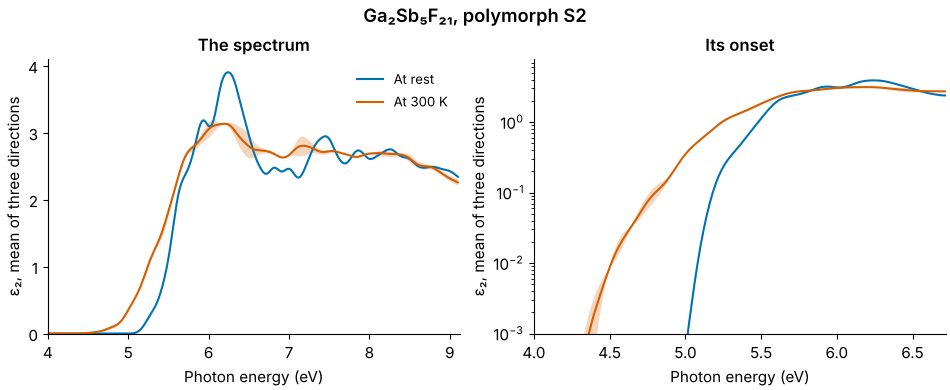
The imaginary part of the permittivity in a supercell of 84 atoms, at rest and displaced as at 300 K, on a linear and a logarithmic scale. The shading spans the two pairs of arrangements. Both curves have the same Gaussian smearing of 0.1 eV.

### Limits

The mesh's least gap at rest is 5.12 eV, against 5.01 eV at the wave vectors where the gap's shift is followed. A mesh this coarse can leave false peaks in either curve, and no finer one was tried.

The smallest areas can follow the smearing's tail and each arrangement's outermost levels, whose least gaps on the mesh are 4.78, 4.41, 4.57 and 4.55 eV. Those depend on the supercell's size, so these shifts aren't the gap's.

Electrons and holes don't interact, the gap is that of r²SCAN+rVV10, and spin–orbit coupling, thermal expansion and polar waves longer than the supercell are left out.

The bars are half the difference between two pairs of arrangements, and at least one in the last digit. They cover sampling alone, and two pairs can agree by chance.

The displacements are those of PET-MAD's harmonic phonons, and DFT's restoring work on them is 1.08 times the harmonic one.

### Wall time and hardware

VASP, r²SCAN+rVV10, self-consistent density and optical spectrum of a supercell of 84 atoms: a median of 39 min of wall time each (13 to 82 over 5 runs, to the nearest minute), on 60 virtual x86-64 CPUs of shared hosts, with one rank on each or on every other one
